# Inelastic neutron scattering: Ba2AuF7, polymorph S1

The nominal charges in Ba2AuF7 are Ba +2, Au +3 and F -1.

The phonons here are calculated in the learned interatomic potential that was used for the structure search.

A neutron that creates a phonon loses that phonon's energy, so the scattering at each momentum transfer Q maps the spectrum. For one mode of angular frequency ω and eigenvector e, the strength is |Σ b·exp(−Q·U·Q/2)·(Q·e)/√m|²·(n + 1)·ħ/(2ω). Σ runs over the primitive cell's N atoms, b is the natural element's coherent scattering length in pymatgen's table, U the atom's mean square displacement, m its mass and n the mode's occupation. The dynamical matrix is taken at Q with the atoms' positions in its phases, so e already holds the phase factor through which the atoms interfere. S(Q, E) is the sum of the strengths in an energy bin, averaged over the directions of Q, and divided by N and by the bin's width. Modes under 0.1 THz are left out.

## Polymorph S1

The phonons are the learned potential's, from a supercell of 300 atoms. In each of 40 shells of Q, 0.25 1/Å thick, 100 vectors were drawn at random. The table gives S(Q, E) in thousandths of fm² per meV and atom, averaged over ranges of Q in 1/Å. Empty rows are skipped. Below the optical modes the scattering comes from few of the vectors, and is the least sure. Warming fills the low modes, but its thermal factor also weakens every one-phonon line, so the warm spectrum can lie under the cold one at high energies.

| Energy (meV) | 20 K, Q 0 to 2 | 20 K, Q 2 to 4 | 20 K, Q 4 to 6 | 20 K, Q 6 to 8 | 20 K, Q 8 to 10 | 300 K, Q 2 to 10 |
| --- | --- | --- | --- | --- | --- | --- |
| 0.0 to 2.1 | 0.3 | 14.0 | 25.4 | 24.9 | 42.3 | 178.7 |
| 2.1 to 4.1 | 0.8 | 13.9 | 50.6 | 83.6 | 91.7 | 252.4 |
| 4.1 to 6.2 | 3.0 | 34.5 | 91.3 | 154.1 | 251.1 | 357.4 |
| 6.2 to 8.3 | 3.9 | 37.5 | 103.5 | 193.6 | 280.6 | 331.8 |
| 8.3 to 10.4 | 3.0 | 33.1 | 85.8 | 153.1 | 211.6 | 224.3 |
| 10.4 to 12.4 | 1.7 | 24.8 | 64.4 | 122.9 | 158.2 | 142.2 |
| 12.4 to 14.5 | 1.6 | 30.1 | 68.9 | 132.9 | 177.0 | 127.7 |
| 14.5 to 16.6 | 3.5 | 40.9 | 103.0 | 172.5 | 246.6 | 154.2 |
| 16.6 to 18.6 | 3.5 | 26.9 | 68.2 | 122.4 | 170.9 | 100.0 |
| 18.6 to 20.7 | 3.7 | 27.2 | 71.3 | 124.8 | 171.5 | 95.6 |
| 20.7 to 22.8 | 2.0 | 16.3 | 43.2 | 69.9 | 106.2 | 56.6 |
| 22.8 to 24.9 | 2.8 | 22.1 | 57.4 | 92.7 | 136.7 | 71.8 |
| 24.9 to 26.9 | 1.8 | 14.0 | 38.4 | 65.4 | 88.9 | 48.8 |
| 26.9 to 29.0 | 4.1 | 30.4 | 79.1 | 141.7 | 198.6 | 89.2 |
| 29.0 to 31.1 | 4.3 | 28.9 | 70.7 | 124.6 | 179.2 | 76.3 |
| 31.1 to 33.1 | 5.4 | 31.2 | 77.1 | 138.2 | 187.4 | 81.0 |
| 33.1 to 35.2 | 4.2 | 21.8 | 53.4 | 97.1 | 130.6 | 54.8 |
| 35.2 to 37.3 | 2.8 | 13.8 | 33.2 | 56.8 | 85.6 | 34.3 |
| 37.3 to 39.4 | 1.4 | 7.6 | 17.0 | 29.6 | 44.9 | 19.0 |
| 39.4 to 41.4 | 1.1 | 5.4 | 10.1 | 20.0 | 26.9 | 12.4 |
| 41.4 to 43.5 | 1.9 | 7.6 | 21.3 | 34.6 | 48.7 | 21.9 |
| 43.5 to 45.6 | 0.9 | 2.6 | 5.9 | 12.6 | 18.3 | 7.8 |
| 45.6 to 47.6 | 0.0 | 0.0 | 0.1 | 0.2 | 0.2 | 0.1 |
| 68.4 to 70.4 | 0.2 | 5.2 | 12.9 | 23.3 | 33.7 | 10.6 |
| 70.4 to 72.5 | 0.5 | 3.2 | 8.7 | 13.3 | 21.7 | 6.6 |
| 72.5 to 74.6 | 1.3 | 5.8 | 14.2 | 28.2 | 40.1 | 12.5 |
| 74.6 to 76.7 | 1.0 | 6.0 | 16.4 | 26.0 | 45.7 | 12.9 |
| 76.7 to 78.7 | 1.0 | 5.0 | 13.2 | 19.5 | 30.9 | 9.6 |
| 78.7 to 80.8 | 0.1 | 0.4 | 1.1 | 1.8 | 3.3 | 0.9 |

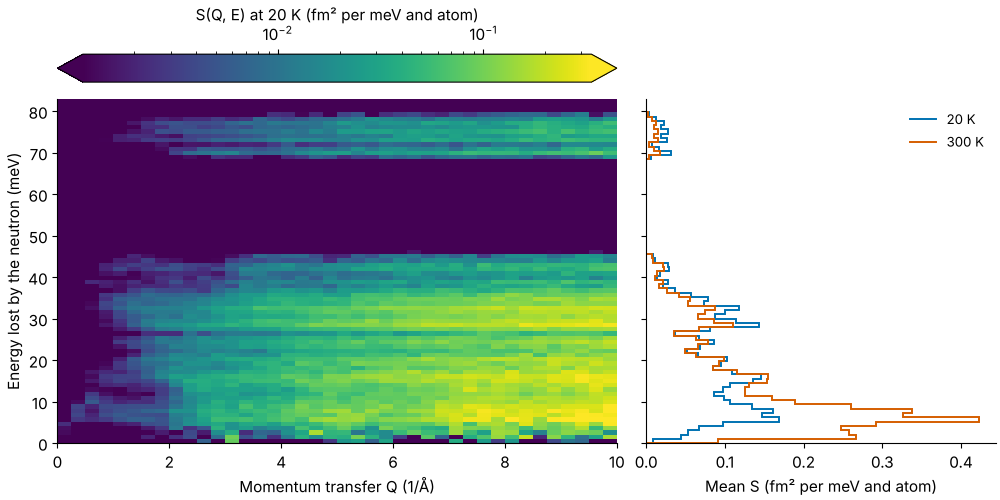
The coherent one-phonon scattering by a powder of S1 at 20 K (left, on a logarithmic scale), and its mean over Q from 2 to 10 1/Å at two temperatures (right). The speckle comes from sampling 100 vectors in each shell of Q.

These are the peaks of the mean spectrum at 20 K. A peak is a bin, 1.04 meV wide, that stands over three combined standard errors above the dip between it and any higher one. The search starts after the first bin that lies wholly above 0.1 THz, and at most the ten highest are listed.

| Energy (meV) | THz | S (fm² per meV and atom) | Standard error of S over ten batches of directions |
| --- | --- | --- | --- |
| 5.7 | 1.38 | 0.1682 | ±0.0053 |
| 16.1 | 3.88 | 0.1457 | ±0.0037 |
| 20.2 | 4.88 | 0.1025 | ±0.0039 |
| 24.3 | 5.89 | 0.0855 | ±0.0020 |
| 28.5 | 6.89 | 0.1437 | ±0.0025 |
| 32.6 | 7.89 | 0.1175 | ±0.0019 |
| 38.8 | 9.39 | 0.0281 | ±0.0010 |
| 42.0 | 10.14 | 0.0288 | ±0.0008 |
| 69.9 | 16.91 | 0.0316 | ±0.0012 |
| 75.1 | 18.16 | 0.0277 | ±0.0010 |

## Limits

As a test, six supercells were drawn from the harmonic phonons' own distribution of displacements, with zero-point motion. This is the rms force that the harmonic constants miss in them, as a share of the whole, at the first of 100, 300 and 600 K where it passes 40%. A large share need not shift an element's mean frequency much.

| T (K) | All atoms of S1 | F | Ba | Au |
| --- | --- | --- | --- | --- |
| 600 | 38% | 40% | 48% | 27% |

The bars cover the sampling alone. Incoherent scattering, absorption, scattering by several phonons and the modes' widths are left out, as is which Q and E an instrument can reach. For Ba in S1 48% of the rms force isn't harmonic at 600 K, so that element's motion is rough from there. No separate long-range electric term is added to the phonons, so the splitting of longitudinal from transverse optical modes is missing at Γ and rough near it.
